# Polymorphs under pressure: ZnSb12O19, polymorph S1

DFT here is VASP in r²SCAN+rVV10.

The nominal charges in ZnSb12O19 are Zn +2, Sb +3 and O -2.

## The polymorphs of ZnSb12O19 under pressure

Pressure favours the denser polymorph, since its free energy rises at a rate equal to its volume. All are counted from S1, which has the lowest free energy at 300 K among those calculated in DFT, though it need not have the lowest static energy. To first order, one that lies ΔF above it and differs in volume by ΔV overtakes it at P = −ΔF/ΔV, where one GPa times one Å³ is 6.2415 meV. The static energy ΔE gives a second estimate, without vibrations or the orderings' entropy.

No new runs are needed for this. A static energy is that of the polymorph's lowest state, as it was relaxed for the ranking in r²SCAN+rVV10, with no spin–orbit coupling, and a volume is the mean over its states by their shares at 300 K. The free energies are those of the polymorphs' ranking, which adds the learned potential's harmonic vibrations and the orderings' entropy to DFT's energies. A relaxation settles a volume only roughly, so a ΔV within a chosen 0.5%, here 0.084 Å³/atom, is taken to leave the crossing unresolved.

| polymorph | volume (Å³/atom) | ΔV (Å³/atom) | ΔF at 300 K (meV/atom) | static ΔE (meV/atom) | crossing at 300 K (GPa) | static crossing (GPa) |
| --- | --- | --- | --- | --- | --- | --- |
| S1 | 16.829 | 0.000 | 0.00 | 0.00 | — | — |
| F3 | 16.358 | -0.471 | +1.14 | +1.18 | 0.39 | 0.40 |
| S4 | 16.905 | +0.076 | +1.98 | +3.08 | unresolved | unresolved |
| S153 | 17.478 | +0.649 | +12.04 | +14.19 | none | none |
| S144 | 17.493 | +0.664 | +12.61 | +14.22 | none | none |
| S380 | 17.268 | +0.439 | +14.82 | +17.59 | none | none |
| S305 | 17.439 | +0.610 | +15.72 | +17.56 | none | none |
| S687 | 16.036 | -0.793 | +22.20 | +22.84 | 4.49 | 4.61 |

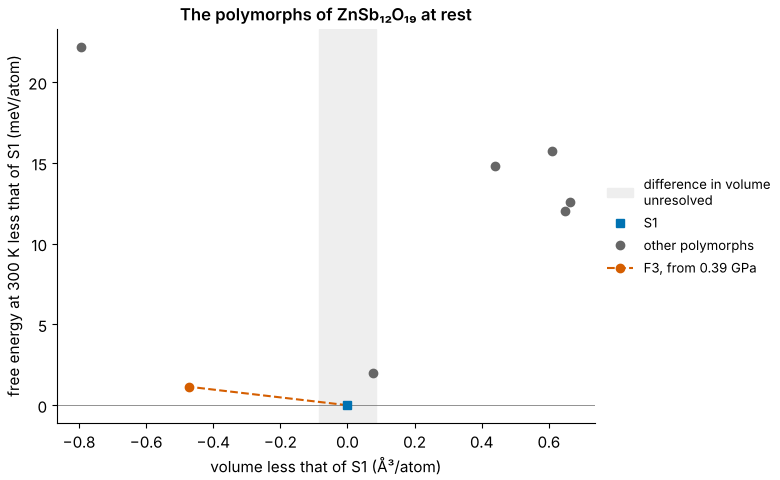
Each polymorph's free energy at 300 K against its static volume, both counted from those of S1. Pressure favours the points to the left. A dashed line leads to each polymorph that takes over, and its steepness is proportional to the pressure at which it does.

First order neglects that two polymorphs may compress differently, so it holds only at a pressure that is small beside the bulk modulus. That of S1, as Reuss's bound from its elastic tensor, is 26.4 GPa, and the order is followed to a fifth of it, 5.3 GPa. At 300 K, F3 takes over from S1 at 1.14/(0.471 × 6.2415) = 0.39 GPa. Moving their difference in volume by 0.084 either way makes that 0.33 to 0.47 GPa, and each meV per atom of error in their free energies moves it by 0.34 GPa.

### How far to trust it

The thermal terms are the learned potential's and harmonic, which is poor for a polymorph with soft modes, and nothing here measures their error. The volumes are static ones at rest, so thermal expansion is left out. Only polymorphs that were calculated in DFT are compared, so a denser one that is high at rest would be missed, and so would decomposition into other compounds.
